# The electronic properties of each polymorph of Na13Li5Cu4Ag2Cl24

The nominal charges in Na13Li5Cu4Ag2Cl24 are Na +1, Li +1, Cu +1, Ag +1 and Cl -1. A search with a learned interatomic potential found its low states, of which a few were chosen to stand for the rest. The states were relaxed in DFT (VASP 6.6.1, r²SCAN+rVV10, PAW, a cutoff of 600 eV, no spin-orbit coupling and no U), keeping their symmetry. They were picked by the potential's energies, as the lowest states of the close polymorphs and of some unlike ones, with samples of the orderings, so some low states are left out. The relaxations used a coarser k-mesh than the final energies and bands. A structure is given by its space group, its conventional cell in Å and degrees, and one atom of each site, with its Wyckoff position and fractional coordinates. Wave vectors and meshes refer to the primitive cell that was calculated, which isn't always the one printed. An atom's neighbours are those within 1.2 times the distance of its nearest, with each distance scaled by the two atoms' covalent radii, and any within the sum of those radii.

The states, with their space group (at a looser tolerance than in the listed structures), their energy in meV per atom above the lowest in DFT and in the learned potential, their volume in Å³/atom, and their r²SCAN+rVV10 gap in eV:
F1-1 (one ordering of polymorph F1), P1: 0.0, 0.0, 20.24, 2.52 (5.92 in the hybrid)
F2-1 (one ordering of polymorph F3), P1: +2.4, +1.1, 20.03, 2.27 (5.51 in the hybrid)
F3-1 (one ordering of polymorph F3), P1: +3.3, +1.7, 20.09, 2.32 (5.57 in the hybrid)
F1-172 (an ordering of polymorph F1), P1: +3.5, +3.0, 20.29, 2.76 (6.07 in the hybrid)
F3-3 (one ordering of polymorph F3), P1: +3.5, +1.9, 20.10, 2.34 (5.59 in the hybrid)
F1-357 (an ordering of polymorph F1), P1: +5.5, +5.7, 20.27, 2.62 (5.98 in the hybrid)
F3-298 (an ordering of polymorph F3), P1: +9.1, +6.8, 19.95, 2.34 (5.65 in the hybrid)
S4220 (an ordered state), P1: +10.5, +13.8, 20.17, 2.05 (5.46 in the hybrid)
S2805 (an ordered state), P1: +10.9, +9.8, 20.24, 2.33 (5.73 in the hybrid)
F3-453 (an ordering of polymorph F3), P1: +11.0, +8.3, 19.89, 2.28 (5.71 in the hybrid)
F3-636 (an ordering of polymorph F3), P1: +11.8, +9.4, 19.81, 2.34 (5.69 in the hybrid)
F1-2679 (an ordering of polymorph F1), P1: +12.0, +12.8, 20.48, 2.53 (5.86 in the hybrid)
F2-664 (an ordering of polymorph F3), P1: +12.2, +9.0, 19.95, 2.35 (5.67 in the hybrid)
F1-SQS (a special quasirandom structure of polymorph F1), P1: +12.6, +12.9, 20.19, 1.84 (5.27 in the hybrid)
F3-1060 (an ordering of polymorph F3), P1: +13.1, +11.1, 19.72, 2.20 (5.65 in the hybrid)
F3-828 (an ordering of polymorph F3), P1: +13.2, +10.2, 19.93, 2.23 (5.65 in the hybrid)
F3-1383 (an ordering of polymorph F3), P1: +14.6, +11.8, 19.86, 2.26 (5.65 in the hybrid)
F3-1891 (an ordering of polymorph F3), P1: +15.3, +13.2, 19.71, 2.10 (5.58 in the hybrid)
The hybrid's share of exact exchange is 1/ε∞. For F2-1, F3-1, F3-3, F3-298, F3-453, F2-664, F3-636, S2805, F3-828, F3-1060, F3-1383, F3-1891, S4220, F1-2679, F1-357, F1-172 and F1-SQS it was taken from another low structure's ε∞.

The polymorphs in DFT, with the static energy of the lowest state calculated for each, in meV per atom above the lowest of all and then against the competing mixture:
F1: 0.0, +24.5
F3: +2.4, +26.9
S4220: +10.5, +35.0
S2805: +10.9, +35.4
Of the potential's leading polymorphs, S3963 and S3979 have no DFT result.
In static DFT Na13Li5Cu4Ag2Cl24 lies 24.5 meV/atom above AgCl, LiCl, NaCl and CuCl, which are DFT's lowest mixture of the solids that the potential put in a mixture at any temperature. With the potential's free energies shifted by DFT, the lowest polymorph with DFT and its free energy above the products in meV per atom are F1 at +23.2 at 100 K, F3 at +18.1 at 300 K, F3 at +12.4 at 450 K, F3 at +5.0 at 600 K and F3 at -10.3 at 900 K. On that basis, at 100, 300, 450 and 600 K Na13Li5Cu4Ag2Cl24 is unstable, and would split into AgCl, CuCl, LiCl and NaCl; at 900 K it would not split into AgCl, CuCl, Na3Li2Cl5 and NaCl.

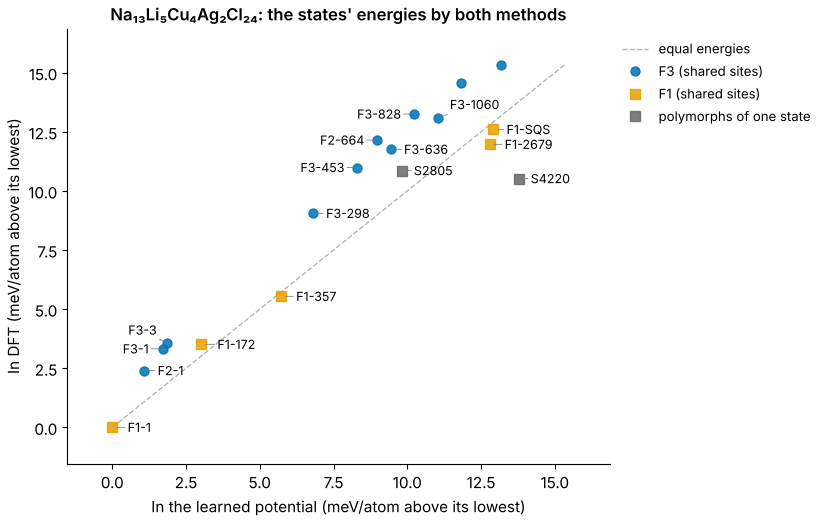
The static energies of the 18 states relaxed in r²SCAN+rVV10 against the learned potential's, by polymorph. Both put F1-1 lowest. After a common shift the two differ by 1.6 meV/atom, as a root mean square.

## Each polymorph's properties

Each polymorph has its own properties, averaged over its own orderings and no others. An ordering's share is the potential's, for all the orderings that it stands for, times the Boltzmann factor of what DFT changes in the energy of its cell. Where one ordering's DFT energy is rough, its polymorph keeps the potential's shares, and DFT moves no weight. An error of 1 meV per atom in a large cell is several kT, so DFT's shares can fall on one ordering by chance, and the average under the potential's own shares follows in brackets. The spread is that over the orderings. The polymorphs' properties are for static structures, with no thermal expansion and no shift of the gap by vibrations. F1's ε∞ was calculated for F1-1 alone, and the weight given with it also counts F1-172, which borrows it.

Polymorph F1 at 100 K: F1-1 100%. That is 1.0 effective orderings, and DFT moved 1.6% of the weight.
volume: 20.24 Å³/atom, spread 0.00 (20.24)
r²SCAN+rVV10 gap: 2.523 eV, spread 0.008 (2.527)
r²SCAN+rVV10 direct gap: 2.533 eV, spread 0.008 (2.537)
gap in the hybrid: 5.924 eV, spread 0.005 (5.926)
mean inverse hole mass: 0.02 per electron mass, spread 0.00 (0.02)
mean inverse electron mass: 1.78 per electron mass, spread 0.00 (1.78)
framework's ε∞: 2.88

Polymorph F1 at 200 K: F1-1 90%, F1-172 10%. That is 1.2 effective orderings, and DFT moved 20% of the weight.
volume: 20.25 Å³/atom, spread 0.01 (20.26)
r²SCAN+rVV10 gap: 2.546 eV, spread 0.069 (2.593)
r²SCAN+rVV10 direct gap: 2.555 eV, spread 0.068 (2.601)
gap in the hybrid: 5.938 eV, spread 0.043 (5.967)
mean inverse hole mass: 0.03 per electron mass, spread 0.00 (0.03)
mean inverse electron mass: 1.78 per electron mass, spread 0.01 (1.79)
framework's ε∞: 2.88

Polymorph F1 at 300 K: F1-1 55%, F1-172 38%, F1-357 7.0%. That is 2.2 effective orderings, and DFT moved 23% of the weight.
volume: 20.26 Å³/atom, spread 0.02 (20.27)
r²SCAN+rVV10 gap: 2.620 eV, spread 0.112 (2.671)
r²SCAN+rVV10 direct gap: 2.627 eV, spread 0.109 (2.677)
gap in the hybrid: 5.983 eV, spread 0.068 (6.015)
mean inverse hole mass: 0.03 per electron mass, spread 0.01 (0.03)
mean inverse electron mass: 1.79 per electron mass, spread 0.02 (1.80)
framework's ε∞: 2.88, over 93% of the weight

Polymorph F1 at 450 K: F1-172 58%, F1-357 21%, F1-1 19%. That is 2.4 effective orderings, and DFT moved 16% of the weight.
volume: 20.28 Å³/atom, spread 0.02 (20.28)
r²SCAN+rVV10 gap: 2.682 eV, spread 0.096 (2.710)
r²SCAN+rVV10 direct gap: 2.687 eV, spread 0.094 (2.715)
gap in the hybrid: 6.020 eV, spread 0.060 (6.038)
mean inverse hole mass: 0.04 per electron mass, spread 0.01 (0.04)
mean inverse electron mass: 1.80 per electron mass, spread 0.02 (1.81)
framework's ε∞: 2.88, over 78% of the weight

Polymorph F1 at 600 K: F1-172 57%, F1-357 30%, F1-1 8.6%, F1-2679 4.3%. That is 2.4 effective orderings, and DFT moved 15% of the weight.
volume: 20.29 Å³/atom, spread 0.04 (20.29)
r²SCAN+rVV10 gap: 2.687 eV, spread 0.087 (2.711)
r²SCAN+rVV10 direct gap: 2.692 eV, spread 0.084 (2.716)
gap in the hybrid: 6.021 eV, spread 0.060 (6.038)
mean inverse hole mass: 0.04 per electron mass, spread 0.03 (0.04)
mean inverse electron mass: 1.81 per electron mass, spread 0.02 (1.81)
framework's ε∞: 2.88, over 65% of the weight

Polymorph F1 at 750 K: F1-172 49%, F1-357 33%, F1-2679 13%, F1-1 4.6%. That is 2.7 effective orderings, and DFT moved 15% of the weight.
volume: 20.31 Å³/atom, spread 0.07 (20.30)
r²SCAN+rVV10 gap: 2.671 eV, spread 0.090 (2.698)
r²SCAN+rVV10 direct gap: 2.680 eV, spread 0.084 (2.704)
gap in the hybrid: 6.005 eV, spread 0.072 (6.026)
mean inverse hole mass: 0.06 per electron mass, spread 0.05 (0.05)
mean inverse electron mass: 1.81 per electron mass, spread 0.03 (1.81)
framework's ε∞: 2.88, over 53% of the weight

Polymorph F1 at 900 K: F1-172 38%, F1-357 32%, F1-2679 27%, F1-1 2.6%. That is 3.1 effective orderings, and DFT moved 14% of the weight.
volume: 20.33 Å³/atom, spread 0.09 (20.32)
r²SCAN+rVV10 gap: 2.647 eV, spread 0.095 (2.676)
r²SCAN+rVV10 direct gap: 2.659 eV, spread 0.085 (2.685)
gap in the hybrid: 5.980 eV, spread 0.084 (6.006)
mean inverse hole mass: 0.08 per electron mass, spread 0.07 (0.06)
mean inverse electron mass: 1.83 per electron mass, spread 0.04 (1.82)
framework's ε∞: 2.88, over 41% of the weight

Polymorph F1 at 1050 K: F1-2679 43%, F1-172 28%, F1-357 27%, F1-1 1.5%. That is 3.0 effective orderings, and DFT moved 13% of the weight.
volume: 20.36 Å³/atom, spread 0.10 (20.34)
r²SCAN+rVV10 gap: 2.619 eV, spread 0.095 (2.647)
r²SCAN+rVV10 direct gap: 2.638 eV, spread 0.083 (2.662)
gap in the hybrid: 5.953 eV, spread 0.088 (5.979)
mean inverse hole mass: 0.10 per electron mass, spread 0.07 (0.08)
mean inverse electron mass: 1.84 per electron mass, spread 0.04 (1.83)
framework's ε∞: 2.88, over 30% of the weight

Polymorph F1 at 1200 K: F1-2679 57%, F1-357 21%, F1-172 20%. That is 2.4 effective orderings, and DFT moved 11% of the weight.
volume: 20.39 Å³/atom, spread 0.10 (20.37)
r²SCAN+rVV10 gap: 2.596 eV, spread 0.090 (2.619)
r²SCAN+rVV10 direct gap: 2.619 eV, spread 0.076 (2.638)
gap in the hybrid: 5.929 eV, spread 0.085 (5.951)
mean inverse hole mass: 0.12 per electron mass, spread 0.07 (0.11)
mean inverse electron mass: 1.85 per electron mass, spread 0.04 (1.84)
framework's ε∞: 2.88, over 21% of the weight

Polymorph F1 at 1500 K: F1-2679 77%, F1-357 13%, F1-172 10%. That is 1.6 effective orderings, and DFT moved 7.0% of the weight.
volume: 20.43 Å³/atom, spread 0.08 (20.42)
r²SCAN+rVV10 gap: 2.565 eV, spread 0.072 (2.578)
r²SCAN+rVV10 direct gap: 2.594 eV, spread 0.060 (2.605)
gap in the hybrid: 5.897 eV, spread 0.070 (5.910)
mean inverse hole mass: 0.15 per electron mass, spread 0.06 (0.14)
mean inverse electron mass: 1.86 per electron mass, spread 0.03 (1.86)
framework's ε∞: 2.88, over 11% of the weight

Polymorph F1 at 1800 K: F1-2679 86%, F1-357 7.9%, F1-172 5.6%. That is 1.3 effective orderings, and DFT moved 3.8% of the weight.
volume: 20.45 Å³/atom, spread 0.07 (20.44)
r²SCAN+rVV10 gap: 2.550 eV, spread 0.057 (2.557)
r²SCAN+rVV10 direct gap: 2.582 eV, spread 0.047 (2.588)
gap in the hybrid: 5.882 eV, spread 0.056 (5.888)
mean inverse hole mass: 0.17 per electron mass, spread 0.05 (0.16)
mean inverse electron mass: 1.87 per electron mass, spread 0.03 (1.87)
framework's ε∞: 2.88, over 5.8% of the weight

Polymorph F3 at 100 K: F3-3 100%. That is 1.0 effective orderings, and the weights are the potential's.
volume: 20.10 Å³/atom, spread 0.00 (20.10)
r²SCAN+rVV10 gap: 2.337 eV, spread 0.000 (2.337)
r²SCAN+rVV10 direct gap: 2.369 eV, spread 0.000 (2.369)
gap in the hybrid: 5.593 eV, spread 0.000 (5.593)
mean inverse hole mass: 0.16 per electron mass
mean inverse electron mass: 2.00 per electron mass, spread 0.00 (2.00)

Polymorph F3 at 200 K: F3-3 100%. That is 1.0 effective orderings, and DFT moved 0.2% of the weight.
volume: 20.10 Å³/atom, spread 0.00 (20.10)
r²SCAN+rVV10 gap: 2.337 eV, spread 0.000 (2.337)
r²SCAN+rVV10 direct gap: 2.369 eV, spread 0.000 (2.369)
gap in the hybrid: 5.593 eV, spread 0.001 (5.593)
mean inverse hole mass: 0.16 per electron mass, spread 0.00 (0.16)
mean inverse electron mass: 2.00 per electron mass, spread 0.00 (2.00)

Polymorph F3 at 300 K: F3-3 95%, F3-298 3.9%. That is 1.1 effective orderings, and DFT moved 8.6% of the weight.
volume: 20.09 Å³/atom, spread 0.04 (20.08)
r²SCAN+rVV10 gap: 2.336 eV, spread 0.005 (2.335)
r²SCAN+rVV10 direct gap: 2.368 eV, spread 0.008 (2.365)
gap in the hybrid: 5.596 eV, spread 0.014 (5.602)
mean inverse hole mass: 0.16 per electron mass, spread 0.02 (0.15)
mean inverse electron mass: 2.01 per electron mass, spread 0.04 (2.03)

Polymorph F3 at 450 K: F3-298 33%, F3-3 29%, F3-636 13%, F3-453 11%, F3-1060 7.3%. That is 4.3 effective orderings, and DFT moved 16% of the weight.
volume: 19.95 Å³/atom, spread 0.12 (19.92)
r²SCAN+rVV10 gap: 2.315 eV, spread 0.049 (2.306)
r²SCAN+rVV10 direct gap: 2.330 eV, spread 0.057 (2.317)
gap in the hybrid: 5.643 eV, spread 0.040 (5.657)
mean inverse hole mass: 0.10 per electron mass, spread 0.05 (0.08)
mean inverse electron mass: 2.11 per electron mass, spread 0.08 (2.13)

Polymorph F3 at 600 K: F3-298 23%, F3-636 20%, F3-1060 17%, F3-453 14%, F3-828 8.8%. That is 6.2 effective orderings, and DFT moved 13% of the weight.
volume: 19.86 Å³/atom, spread 0.10 (19.87)
r²SCAN+rVV10 gap: 2.280 eV, spread 0.070 (2.278)
r²SCAN+rVV10 direct gap: 2.287 eV, spread 0.075 (2.284)
gap in the hybrid: 5.659 eV, spread 0.034 (5.663)
mean inverse hole mass: 0.07 per electron mass, spread 0.05 (0.07)
mean inverse electron mass: 2.14 per electron mass, spread 0.06 (2.14)

Polymorph F3 at 750 K: F3-1060 21%, F3-636 19%, F3-298 14%, F3-453 12%, F3-1383 11%. That is 6.6 effective orderings, and DFT moved 11% of the weight.
volume: 19.83 Å³/atom, spread 0.09 (19.85)
r²SCAN+rVV10 gap: 2.258 eV, spread 0.075 (2.260)
r²SCAN+rVV10 direct gap: 2.263 eV, spread 0.079 (2.264)
gap in the hybrid: 5.656 eV, spread 0.035 (5.658)
mean inverse hole mass: 0.07 per electron mass, spread 0.04 (0.07)
mean inverse electron mass: 2.14 per electron mass, spread 0.06 (2.14)

Polymorph F3 at 900 K: F3-1060 22%, F3-636 17%, F3-1891 15%, F3-1383 15%, F3-828 12%. That is 6.5 effective orderings, and DFT moved 10% of the weight.
volume: 19.82 Å³/atom, spread 0.09 (19.83)
r²SCAN+rVV10 gap: 2.244 eV, spread 0.078 (2.247)
r²SCAN+rVV10 direct gap: 2.248 eV, spread 0.081 (2.251)
gap in the hybrid: 5.651 eV, spread 0.037 (5.653)
mean inverse hole mass: 0.07 per electron mass, spread 0.04 (0.06)
mean inverse electron mass: 2.14 per electron mass, spread 0.06 (2.14)

Polymorph F3 at 1050 K: F3-1060 23%, F3-1891 19%, F3-1383 17%, F3-636 15%, F3-828 12%. That is 6.2 effective orderings, and DFT moved 8.5% of the weight.
volume: 19.81 Å³/atom, spread 0.09 (19.82)
r²SCAN+rVV10 gap: 2.234 eV, spread 0.079 (2.238)
r²SCAN+rVV10 direct gap: 2.238 eV, spread 0.081 (2.242)
gap in the hybrid: 5.647 eV, spread 0.038 (5.649)
mean inverse hole mass: 0.06 per electron mass, spread 0.04 (0.06)
mean inverse electron mass: 2.14 per electron mass, spread 0.07 (2.14)

Polymorph F3 at 1200 K: F3-1060 22%, F3-1891 22%, F3-1383 18%, F3-636 13%, F3-828 12%. That is 5.9 effective orderings, and DFT moved 7.5% of the weight.
volume: 19.81 Å³/atom, spread 0.09 (19.82)
r²SCAN+rVV10 gap: 2.227 eV, spread 0.079 (2.231)
r²SCAN+rVV10 direct gap: 2.231 eV, spread 0.081 (2.235)
gap in the hybrid: 5.644 eV, spread 0.038 (5.646)
mean inverse hole mass: 0.06 per electron mass, spread 0.04 (0.06)
mean inverse electron mass: 2.14 per electron mass, spread 0.07 (2.14)

Polymorph F3 at 1500 K: F3-1891 26%, F3-1060 21%, F3-1383 21%, F3-828 12%, F3-636 11%. That is 5.4 effective orderings, and DFT moved 6.0% of the weight.
volume: 19.80 Å³/atom, spread 0.09 (19.81)
r²SCAN+rVV10 gap: 2.217 eV, spread 0.079 (2.221)
r²SCAN+rVV10 direct gap: 2.221 eV, spread 0.080 (2.225)
gap in the hybrid: 5.639 eV, spread 0.039 (5.641)
mean inverse hole mass: 0.06 per electron mass, spread 0.04 (0.06)
mean inverse electron mass: 2.14 per electron mass, spread 0.07 (2.14)

Polymorph F3 at 1800 K: F3-1891 29%, F3-1383 22%, F3-1060 20%, F3-828 11%, F3-636 10%. That is 5.0 effective orderings, and DFT moved 5.0% of the weight.
volume: 19.80 Å³/atom, spread 0.09 (19.80)
r²SCAN+rVV10 gap: 2.211 eV, spread 0.079 (2.215)
r²SCAN+rVV10 direct gap: 2.215 eV, spread 0.080 (2.218)
gap in the hybrid: 5.636 eV, spread 0.039 (5.638)
mean inverse hole mass: 0.06 per electron mass, spread 0.04 (0.06)
mean inverse electron mass: 2.15 per electron mass, spread 0.07 (2.15)

Polymorph S4220, which is taken as one ordered structure:
volume: 20.17 Å³/atom
r²SCAN+rVV10 gap: 2.055 eV
r²SCAN+rVV10 direct gap: 2.081 eV
gap in the hybrid: 5.465 eV
mean inverse hole mass: 0.07 per electron mass
mean inverse electron mass: 1.56 per electron mass

Polymorph S2805, which is taken as one ordered structure:
volume: 20.24 Å³/atom
r²SCAN+rVV10 gap: 2.329 eV
r²SCAN+rVV10 direct gap: 2.339 eV
gap in the hybrid: 5.733 eV
mean inverse hole mass: 0.04 per electron mass
mean inverse electron mass: 1.95 per electron mass

The average r²SCAN+rVV10 gap of polymorph F3 at 300 K, as each ordering's share times its value:
F3-3: 0.9536 × 2.337 = 2.2281
F3-298: 0.0387 × 2.342 = 0.0906
F3-453: 0.0037 × 2.280 = 0.0085
F3-636: 0.0029 × 2.342 = 0.0068
F3-1060: 0.0007 × 2.202 = 0.0015
The sum is 2.3355 over shares of 0.9996, which gives 2.336 eV.

The average r²SCAN+rVV10 gap of polymorph F3 at 900 K, as each ordering's share times its value:
F3-1060: 0.2240 × 2.202 = 0.4933
F3-636: 0.1651 × 2.342 = 0.3866
F3-1891: 0.1510 × 2.104 = 0.3177
F3-1383: 0.1461 × 2.260 = 0.3302
F3-828: 0.1190 × 2.233 = 0.2658
F3-453: 0.0988 × 2.280 = 0.2253
F3-298: 0.0932 × 2.342 = 0.2182
F3-3: 0.0028 × 2.337 = 0.0065
The sum is 2.2436 over shares of 1.0000, which gives 2.244 eV.

The average r²SCAN+rVV10 gap of polymorph F1 at 300 K, as each ordering's share times its value:
F1-1: 0.5476 × 2.523 = 1.3815
F1-172: 0.3826 × 2.758 = 1.0552
F1-357: 0.0697 × 2.622 = 0.1827
The sum is 2.6195 over shares of 0.9999, which gives 2.620 eV.

The average r²SCAN+rVV10 gap of polymorph F1 at 900 K, as each ordering's share times its value:
F1-172: 0.3846 × 2.758 = 1.0608
F1-357: 0.3168 × 2.622 = 0.8306
F1-2679: 0.2725 × 2.530 = 0.6894
F1-1: 0.0261 × 2.523 = 0.0659
The sum is 2.6466 over shares of 1.0000, which gives 2.647 eV.

The mean density of states of polymorph F3 at 300 K, per eV and atom, every 0.2 eV from -8 eV, with each ordering's valence top or Fermi level at 0:
0.00 0.00 0.00 0.00 0.00 0.00 0.00 0.00 0.00 0.03 0.22 0.20 0.31 0.49 0.79 1.24 1.19 1.03 1.14 1.11 1.16 1.43 1.64 1.45 1.14 0.76 0.66 0.24 0.02 0.16 0.09 0.43 0.24 0.11 0.14 0.73 1.41 0.78 0.38 0.29 0.21 0.01 0.00 0.00 0.00 0.00 0.00 0.00 0.00 0.00 0.00 0.00 0.01 0.04 0.07 0.08 0.03 0.14 0.11 0.15 0.14 0.20 0.17 0.21 0.26 0.32 0.38 0.41 0.44 0.54 0.64

The mean density of states of polymorph F3 at 900 K, per eV and atom, every 0.2 eV from -8 eV, with each ordering's valence top or Fermi level at 0:
0.00 0.00 0.00 0.00 0.00 0.00 0.00 0.00 0.00 0.04 0.26 0.34 0.39 0.67 1.23 1.19 1.00 1.04 1.12 1.20 1.37 1.53 1.54 1.25 0.85 0.76 0.40 0.12 0.05 0.12 0.26 0.30 0.07 0.00 0.04 0.67 1.29 0.99 0.52 0.40 0.25 0.02 0.00 0.00 0.00 0.00 0.00 0.00 0.00 0.00 0.00 0.01 0.02 0.05 0.07 0.07 0.07 0.13 0.15 0.15 0.22 0.20 0.15 0.19 0.30 0.36 0.41 0.42 0.50 0.59 0.62

The mean density of states of polymorph F1 at 300 K, per eV and atom, every 0.2 eV from -8 eV, with each ordering's valence top or Fermi level at 0:
0.00 0.00 0.00 0.00 0.00 0.00 0.00 0.00 0.01 0.09 0.04 0.11 0.30 0.26 0.25 0.56 0.94 1.08 1.06 1.04 1.01 1.05 1.17 1.38 1.59 1.56 1.32 0.91 0.46 0.07 0.14 0.22 0.28 0.30 0.21 0.61 0.85 0.96 0.62 0.46 0.32 0.02 0.00 0.00 0.00 0.00 0.00 0.00 0.00 0.00 0.00 0.00 0.00 0.01 0.04 0.06 0.06 0.06 0.13 0.10 0.13 0.10 0.15 0.18 0.22 0.23 0.24 0.33 0.33 0.37 0.45

The mean density of states of polymorph F1 at 900 K, per eV and atom, every 0.2 eV from -8 eV, with each ordering's valence top or Fermi level at 0:
0.00 0.00 0.00 0.00 0.00 0.00 0.00 0.00 0.00 0.01 0.10 0.17 0.25 0.21 0.17 0.48 0.81 1.03 1.03 1.05 1.03 1.01 1.11 1.25 1.45 1.51 1.31 1.13 0.86 0.28 0.04 0.23 0.32 0.39 0.25 0.63 0.94 0.90 0.53 0.44 0.31 0.02 0.00 0.00 0.00 0.00 0.00 0.00 0.00 0.00 0.00 0.00 0.00 0.01 0.02 0.06 0.07 0.08 0.10 0.09 0.14 0.12 0.12 0.16 0.23 0.24 0.24 0.31 0.34 0.36 0.39

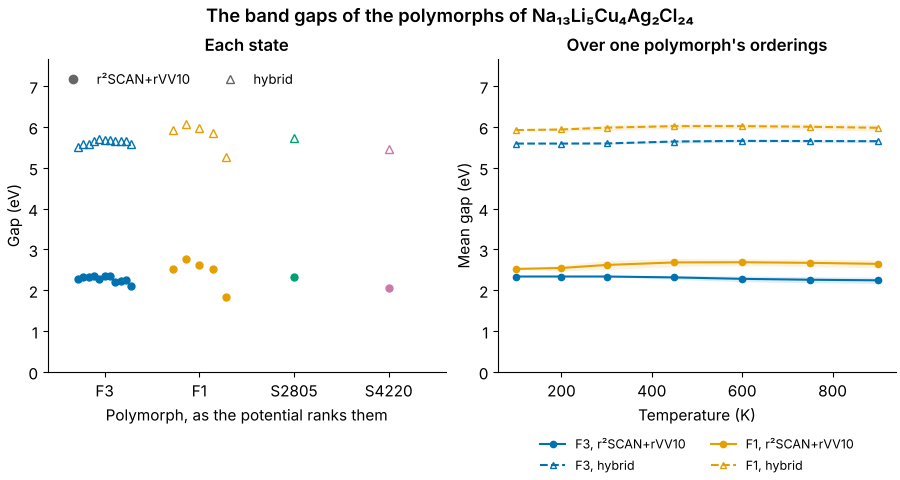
Left, the gaps of each polymorph's states that have DFT, with the hybrid's as triangles; in r²SCAN+rVV10 F3 has 2.10 to 2.35 eV. Right, each polymorph with shared sites averaged over its own static orderings alone, with their spread shaded. In r²SCAN+rVV10 F3 has 2.34 eV at 300 K and 2.24 at 900 K; F1 has 2.62 eV at 300 K and 2.65 at 900 K.

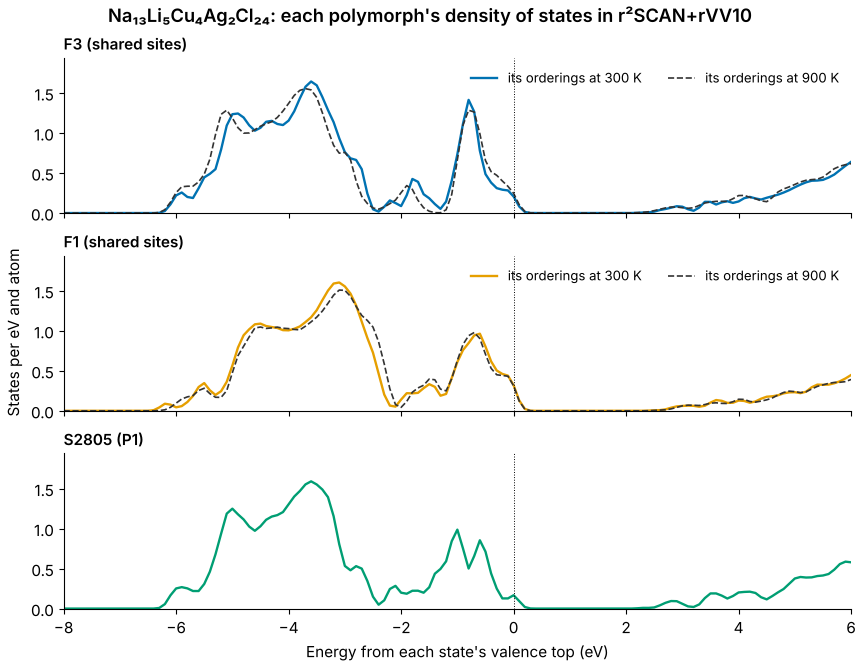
The density of states of F3, F1 and S2805, the lowest 3 polymorphs in the potential at 300 K that have DFT. F3 and F1 are each averaged over its own static orderings, as weighted at 300 and 900 K. Each state's valence top is put at 0, and each is smeared by 0.1 eV.
